# Thermoelectric transport: Sr6Eu3Mn2CoCl24, polymorph S943

The bands are VASP's, in r²SCAN, with a Hubbard U where the polymorph has one.

The nominal charges in Sr6Eu3Mn2CoCl24 are Sr +2, Eu +2, Mn +2, Co +2 and Cl -1.

## Thermoelectric transport in Sr6Eu3Mn2CoCl24 (S943)

The values are those of state S943, which stands for the polymorph. The bands, and any rates of scattering, are those of the calculation of the carriers.

### From the bands alone

The Seebeck coefficient S is the mean entropy that a carrier takes with it, over its charge. It depends on how the time between collisions changes with energy, and not on its size, so with few carriers, all of one kind, the bands nearly settle it. Rigid bands are filled to each doping. Two simple models show how much it hangs on the scattering: one time for all carriers, and a rate in proportion to the density of states, as sound waves give. σ/τ is the conductivity for each second of that one time. A mean S is tr(σS)/tr σ, in which each direction counts by its conductivity, so off-diagonal terms can put it outside the three entries shown. The second model's rate can turn the sign of S, which is that model's doing and no prediction. Where heat excites about as many carriers as the doping gives, electrons and holes cancel in S, which then hangs on the gap and on the ratio of their times.

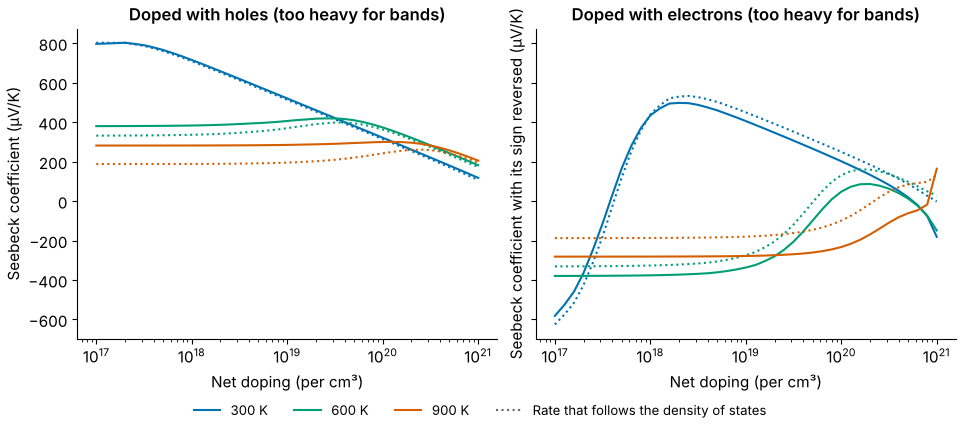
The Seebeck coefficient of Sr6Eu3Mn2CoCl24 (S943) from its bands alone, for grains side by side. Solid lines give every carrier the same time between collisions, and dotted ones a rate of scattering in proportion to the density of states. Where the carriers are too heavy for bands, the values are only formal.

With holes, which are too heavy for band transport, so that these are formal values, BoltzTraP2's sums give the following, with S in μV/K:

| T (K) | Net doping per cm³ | Fermi level into the band (eV) | S xx | S yy | S zz | Mean S | Mean S in the second model | σ/τ (S/(m s)) |
| --- | --- | --- | --- | --- | --- | --- | --- | --- |
| 300 | 10¹⁷ | −0.240 | +824 | +435 | +83 | +797 | +803 | 2.49×10¹³ |
| 300 | 3×10¹⁷ | −0.222 | +799 | +679 | +478 | +792 | +789 | 4.73×10¹³ |
| 300 | 10¹⁸ | −0.194 | +716 | +720 | +653 | +716 | +709 | 1.41×10¹⁴ |
| 300 | 3×10¹⁸ | −0.166 | +623 | +643 | +596 | +624 | +617 | 4.18×10¹⁴ |
| 300 | 10¹⁹ | −0.135 | +520 | +542 | +497 | +520 | +514 | 1.39×10¹⁵ |
| 300 | 3×10¹⁹ | −0.106 | +425 | +447 | +403 | +426 | +419 | 4.13×10¹⁵ |
| 300 | 10²⁰ | −0.075 | +321 | +344 | +299 | +321 | +314 | 1.34×10¹⁶ |
| 300 | 3×10²⁰ | −0.045 | +224 | +252 | +204 | +226 | +218 | 3.76×10¹⁶ |
| 300 | 10²¹ | −0.011 | +116 | +158 | +102 | +118 | +107 | 9.88×10¹⁶ |
| 600 | 10¹⁷ | −0.285 | +425 | +62 | −162 | +380 | +332 | 9.82×10¹⁴ |
| 600 | 3×10¹⁷ | −0.284 | +426 | +63 | −161 | +381 | +333 | 9.85×10¹⁴ |
| 600 | 10¹⁸ | −0.283 | +427 | +70 | −158 | +383 | +336 | 9.96×10¹⁴ |
| 600 | 3×10¹⁸ | −0.281 | +431 | +88 | −147 | +390 | +346 | 1.03×10¹⁵ |
| 600 | 10¹⁹ | −0.272 | +437 | +146 | −108 | +406 | +370 | 1.17×10¹⁵ |
| 600 | 3×10¹⁹ | −0.250 | +433 | +277 | +28 | +420 | +398 | 1.68×10¹⁵ |
| 600 | 10²⁰ | −0.201 | +374 | +371 | +261 | +374 | +363 | 4.09×10¹⁵ |
| 600 | 3×10²⁰ | −0.145 | +286 | +316 | +270 | +287 | +278 | 1.14×10¹⁶ |
| 600 | 10²¹ | −0.081 | +180 | +217 | +181 | +182 | +173 | 3.34×10¹⁶ |
| 900 | 10¹⁷ | −0.325 | +316 | +74 | −78 | +282 | +188 | 2.96×10¹⁵ |
| 900 | 3×10¹⁷ | −0.325 | +316 | +75 | −78 | +282 | +188 | 2.96×10¹⁵ |
| 900 | 10¹⁸ | −0.325 | +316 | +75 | −78 | +282 | +188 | 2.97×10¹⁵ |
| 900 | 3×10¹⁸ | −0.324 | +316 | +77 | −77 | +283 | +190 | 2.99×10¹⁵ |
| 900 | 10¹⁹ | −0.322 | +317 | +83 | −75 | +285 | +195 | 3.05×10¹⁵ |
| 900 | 3×10¹⁹ | −0.315 | +319 | +99 | −68 | +290 | +208 | 3.23×10¹⁵ |
| 900 | 10²⁰ | −0.293 | +318 | +154 | −34 | +300 | +242 | 4.00×10¹⁵ |
| 900 | 3×10²⁰ | −0.243 | +289 | +236 | +78 | +284 | +259 | 6.90×10¹⁵ |
| 900 | 10²¹ | −0.156 | +204 | +223 | +168 | +205 | +195 | 1.82×10¹⁶ |

With four different tenths of the k-points left out of the fit, the mean S at 300 K and 10¹⁹ holes per cm³ is +519.8, +519.8, +519.7 and +519.8.

With electrons, which are too heavy for band transport, so that these are formal values, BoltzTraP2's sums give the following, with S in μV/K:

| T (K) | Net doping per cm³ | Fermi level into the band (eV) | S xx | S yy | S zz | Mean S | Mean S in the second model | σ/τ (S/(m s)) |
| --- | --- | --- | --- | --- | --- | --- | --- | --- |
| 300 | 10¹⁷ | −0.224 | +700 | −211 | −473 | +582 | +625 | 1.26×10¹³ |
| 300 | 3×10¹⁷ | −0.207 | +346 | −512 | −612 | +144 | +212 | 1.01×10¹³ |
| 300 | 10¹⁸ | −0.178 | −345 | −583 | −592 | −435 | −439 | 1.71×10¹³ |
| 300 | 3×10¹⁸ | −0.150 | −476 | −510 | −507 | −490 | −529 | 4.62×10¹³ |
| 300 | 10¹⁹ | −0.119 | −404 | −409 | −404 | −406 | −450 | 1.51×10¹⁴ |
| 300 | 3×10¹⁹ | −0.090 | −311 | −313 | −308 | −311 | −357 | 4.44×10¹⁴ |
| 300 | 10²⁰ | −0.057 | −202 | −203 | −198 | −202 | −250 | 1.39×10¹⁵ |
| 300 | 3×10²⁰ | −0.023 | −88 | −90 | −84 | −88 | −144 | 3.36×10¹⁵ |
| 300 | 10²¹ | +0.058 | +181 | +180 | +185 | +181 | +2 | 1.68×10¹⁵ |
| 600 | 10¹⁷ | −0.202 | +425 | +60 | −163 | +379 | +331 | 9.78×10¹⁴ |
| 600 | 3×10¹⁷ | −0.202 | +424 | +58 | −164 | +379 | +330 | 9.75×10¹⁴ |
| 600 | 10¹⁸ | −0.201 | +423 | +53 | −167 | +376 | +327 | 9.64×10¹⁴ |
| 600 | 3×10¹⁸ | −0.198 | +419 | +37 | −175 | +369 | +317 | 9.33×10¹⁴ |
| 600 | 10¹⁹ | −0.190 | +399 | −18 | −199 | +337 | +275 | 8.45×10¹⁴ |
| 600 | 3×10¹⁹ | −0.167 | +309 | −124 | −226 | +216 | +131 | 7.15×10¹⁴ |
| 600 | 10²⁰ | −0.115 | +20 | −170 | −186 | −48 | −131 | 8.80×10¹⁴ |
| 600 | 3×10²⁰ | −0.049 | −55 | −85 | −84 | −67 | −140 | 1.75×10¹⁵ |
| 600 | 10²¹ | +0.112 | +153 | +136 | +180 | +149 | −29 | 8.87×10¹⁴ |
| 900 | 10¹⁷ | −0.161 | +316 | +74 | −78 | +282 | +188 | 2.96×10¹⁵ |
| 900 | 3×10¹⁷ | −0.161 | +316 | +74 | −78 | +282 | +187 | 2.96×10¹⁵ |
| 900 | 10¹⁸ | −0.161 | +316 | +73 | −78 | +281 | +187 | 2.95×10¹⁵ |
| 900 | 3×10¹⁸ | −0.160 | +316 | +72 | −79 | +281 | +185 | 2.94×10¹⁵ |
| 900 | 10¹⁹ | −0.158 | +315 | +66 | −81 | +278 | +180 | 2.88×10¹⁵ |
| 900 | 3×10¹⁹ | −0.151 | +310 | +51 | −85 | +270 | +163 | 2.73×10¹⁵ |
| 900 | 10²⁰ | −0.127 | +287 | +5 | −91 | +233 | +99 | 2.33×10¹⁵ |
| 900 | 3×10²⁰ | −0.064 | +180 | −37 | −59 | +116 | −42 | 1.94×10¹⁵ |
| 900 | 10²¹ | +0.159 | −190 | −127 | +109 | −164 | −132 | 1.38×10¹⁵ |

With four different tenths of the k-points left out of the fit, the mean S at 300 K and 10¹⁹ electrons per cm³ is −405.7, −405.8, −405.7 and −405.7.

### Limits

The error bar on a Seebeck coefficient from the bands alone is its largest change when a tenth of the k-points is left out of the fit. That covers the sampling alone, and not the functional or the model. Heat excites so many carriers across this gap that a net doping of 10¹⁷ means 1.7×10¹⁷ holes or 1.7×10¹⁷ electrons per cm³ at 300 K, and the masses are for those. U − J is 3 eV on Mn d, as fixed by matching half of HSE06's gap in this compound; 3 eV on Co d, as fixed by matching half of HSE06's gap in this compound; 4.1 eV on Eu f, as fixed by matching HSE06's gap in this compound. In the run that relaxed it, with no Hubbard term, the cell was a metal. The moments were started opposed, as in the lowest of the calculated orders, with a net 28 μB, and the cell ended with 28.0. That state is kept at every temperature. That parts the two spins' edges by over 1.2 eV for holes and over 1.2 eV for electrons. Once heat disorders the moments both spins would count alike, which can double a band's effective density of states and add up to (k/e) ln 2 to the size of its Seebeck coefficient. Spin–orbit coupling is left out, though it's strong in the open f shell of Eu. So the moments are of spin alone, and wherever f states carry the current these values may be off by far more than their error bars. Any open shell's filling is the one in which the run settled, and wasn't compared with others. No power factor is given. Moments that heat has disordered would scatter the carriers and change their bands, which this calculation leaves out. The holes are so heavy that they may hop, and the Seebeck coefficient of a band then doesn't apply. The electrons are so heavy that they may hop, and the Seebeck coefficient of a band then doesn't apply. The bands are taken as rigid, and as they are at 0 K. Whether the crystal can be doped so far, or survives these temperatures, isn't decided here.
